# Band edges against the vacuum: Al2ZnW3O13, polymorph F2

The nominal charges in Al2ZnW3O13 are Al +3, Zn +2, W +6 and O -2.

## Set-up

The slabs are cut from polymorph F2, in its state F2-1, as DFT relaxed it. The slabs are those of the surface energies, with the same indices.

A crystal's levels have no zero of their own, so a slab ties them to the vacuum. A thin slab's own levels are moved by its faces and by confinement, so the crystal's edges are carried into it instead, by the potential at the cores of the atoms in its middle. The ionisation energy runs from the valence top to the vacuum, and the electron affinity from the conduction bottom. Both depend on the face, through its dipole.

## The crystal

In r²SCAN+rVV10 on a 4×4×3 mesh, VASP printed the potential at each atom's core, and the levels at the k-points of the two edges:

```
 average (electrostatic) potential at core
       1-118.7332       2-119.2021       3-118.9621       4-118.8953       5-119.2302
       6-118.6028       7-118.9047       8-118.7229       9-118.6152      10-118.4428
      11-118.7828      12-118.7179      13-118.5227      14-119.0094      15-118.3836
      16-118.6190      17-118.7278      18-118.8724      19-118.7163      20-119.1624
      21-119.3028      22-119.1803      23-118.8908      24-119.3318      25-119.0340
      26-118.9150      27 -76.9667      28 -77.1877      29 -76.8128      30 -76.8299
      31 -67.3868      32 -67.6333      33-100.6728      34-100.6913      35-100.5144
      36-100.2492      37-100.6891      38-100.6630

 k-point    19 :       0.0000    0.5000    0.3333
  band No.  band energies     occupation 
    136       3.5157      2.00000
    137       3.5807      2.00000
    138       3.7161      2.00000
    139       7.1869      0.00000
    140       7.3222      0.00000
    141       7.3916      0.00000

 k-point    20 :       0.2500    0.5000    0.3333
  band No.  band energies     occupation 
    136       3.5226      2.00000
    137       3.5614      2.00000
    138       3.6937      2.00000
    139       7.1655      0.00000
    140       7.3060      0.00000
    141       7.4614      0.00000
```

The highest filled level is 3.716 eV and the lowest empty one 7.165, on the crystal's own zero. The band structure of this state, which has more k-points and is given with its DFT results, found its top 0.000 eV above the mesh's, so at 3.716 eV, and a gap of 3.449.

## The (011) face

The slab has 76 atoms in 2 repeats of the crystal, and as cut is 11.4 Å thick. No thicker one was run in DFT.

This is VASP's electrostatic energy of an electron, averaged over planes, on the slab's own zero. Each pair is a height above the slab's middle in Å and the energy in eV.

```
−12.58 6.460; −12.08 6.460; −11.58 6.460; −11.08 6.461; −10.58 6.461; −10.08 6.461; −9.58 6.461; −9.08 6.461; −8.58 6.460; −8.08 6.459; −7.58 6.454; −7.08 6.429; −6.58 6.274; −6.08 5.154; −5.58 1.552; −5.08 −0.809; −4.58 −6.043; −4.08 −7.458; −3.58 −5.884; −3.08 −3.179; −2.58 −4.618; −2.08 −7.091; −1.58 −8.752; −1.08 −6.850; −0.58 −4.870; −0.08 −5.621; 0.42 −6.174; 0.92 −7.237; 1.42 −11.274; 1.92 −9.856; 2.42 −6.205; 2.92 −6.414; 3.42 −8.194; 3.92 −10.374; 4.42 −10.207; 4.92 −5.643; 5.42 −1.888; 5.92 1.618; 6.42 3.287; 6.92 3.546; 7.42 3.584; 7.92 3.589; 8.42 3.588; 8.92 3.588; 9.42 3.587; 9.92 3.586; 10.42 3.585; 10.92 3.585; 11.42 3.584; 11.92 3.584; 12.42 3.584
```

The vacuum level, read 1.5 Å from the cell's edge, is 6.460 eV below the slab and 3.584 above it. It changes by 0.001 eV over the next 0.7 Å inward.

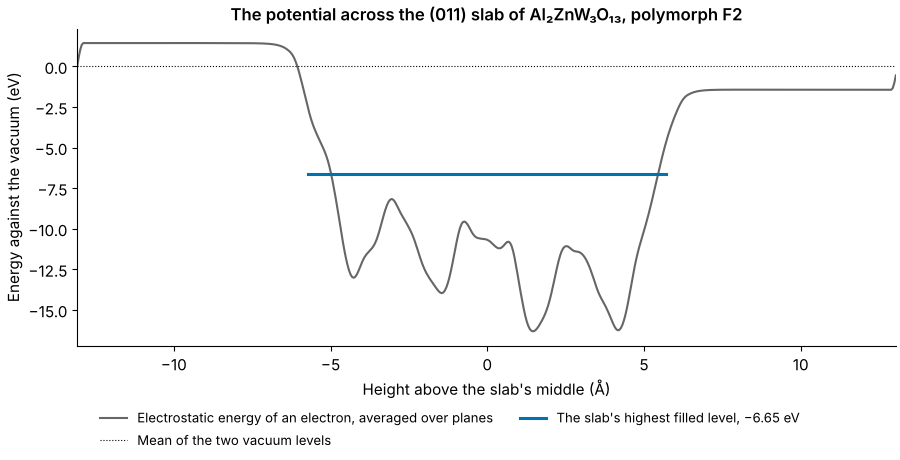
The potential across the (011) slab in r²SCAN+rVV10, with the slab's own highest filled level. The step at the cell's edge is the dipole correction.

VASP printed the potential at each atom's core, and the levels at the k-points of the slab's highest filled one and its lowest empty one:

```
 average (electrostatic) potential at core
       1-124.2360       2-123.6808       3-124.3004       4-124.5300       5-123.9508
       6-124.5695       7-124.8274       8-124.6009       9-124.6173      10-124.2985
      11-124.2255      12-124.1005      13-124.4652      14-124.7020      15-124.4747
      16-124.8624      17-123.7039      18-124.0980      19-125.2393      20-124.7834
      21-124.8599      22-125.0333      23-125.0448      24-125.3886      25-124.8950
      26-126.7820      27-126.4921      28-125.5007      29-126.8959      30-126.9790
      31-125.9615      32-126.6297      33-127.5095      34-126.8007      35-126.2242
      36-126.7723      37-126.9249      38-126.4334      39-127.2726      40-126.1110
      41-126.7825      42-126.0156      43-126.3390      44-127.3431      45-127.7097
      46-126.4360      47-126.9368      48-126.5362      49-126.3820      50-126.6970
      51-126.6169      52-126.6417      53 -82.7622      54 -82.8071      55 -82.8074
      56 -83.5479      57 -84.5247      58 -84.2782      59 -85.1632      60 -85.0928
      61 -73.7303      62 -73.8882      63 -75.6346      64 -75.4148      65-105.7300
      66-105.5341      67-106.3774      68-106.2481      69-106.4862      70-106.9469
      71-108.5598      72-107.8765      73-108.8105      74-108.1558      75-108.6921
      76-108.1762

 k-point     1 :       0.0000    0.0000    0.0000
  band No.  band energies     occupation 
    274      -2.2463      2.00000
    275      -2.1672      2.00000
    276      -1.6235      2.00000
    277      -0.7640      0.00000
    278      -0.4484      0.00000
    279      -0.3444      0.00000

 k-point     2 :       0.3333    0.0000    0.0000
  band No.  band energies     occupation 
    274      -2.2142      2.00000
    275      -2.1164      2.00000
    276      -1.6363      2.00000
    277      -0.7734      0.00000
    278      -0.5032      0.00000
    279      -0.4276      0.00000
```

The potential at each atom's core, in eV, is compared with that at the same site of the crystal. The atoms marked as inner give the shift between the two zeros, and the others show how far the face's influence reaches.

| Atom | Height (Å) | In the slab | In the crystal | Shift | Inner |
| --- | --- | --- | --- | --- | --- |
| O 1 | −5.66 | −124.236 | −119.180 | −5.056 |  |
| O 3 | −5.60 | −124.300 | −119.202 | −5.098 |  |
| O 2 | −5.33 | −123.681 | −118.384 | −5.297 |  |
| O 4 | −4.97 | −124.530 | −118.905 | −5.625 |  |
| W 65 | −4.61 | −105.730 | −100.689 | −5.041 |  |
| Al 53 | −4.56 | −82.762 | −77.188 | −5.575 |  |
| O 6 | −4.51 | −124.570 | −119.162 | −5.407 |  |
| O 5 | −4.46 | −123.951 | −118.603 | −5.348 |  |
| O 8 | −4.27 | −124.601 | −118.728 | −5.873 |  |
| O 7 | −4.18 | −124.827 | −119.332 | −5.496 |  |
| W 66 | −4.06 | −105.534 | −100.514 | −5.020 |  |
| Al 54 | −3.88 | −82.807 | −76.813 | −5.994 |  |
| O 9 | −3.61 | −124.617 | −119.230 | −5.387 |  |
| W 67 | −3.61 | −106.377 | −100.691 | −5.686 |  |
| O 11 | −3.47 | −124.225 | −118.872 | −5.353 |  |
| O 10 | −3.43 | −124.299 | −118.443 | −5.856 |  |
| O 12 | −2.93 | −124.100 | −118.723 | −5.378 |  |
| O 13 | −2.81 | −124.465 | −119.034 | −5.431 |  |
| O 14 | −2.70 | −124.702 | −118.915 | −5.787 |  |
| O 15 | −2.56 | −124.475 | −118.783 | −5.692 |  |
| O 16 | −2.14 | −124.862 | −118.523 | −6.340 | yes |
| W 68 | −2.13 | −106.248 | −100.673 | −5.575 | yes |
| O 17 | −2.10 | −123.704 | −118.615 | −5.089 | yes |
| Zn 61 | −2.08 | −73.730 | −67.633 | −6.097 | yes |
| O 18 | −1.82 | −124.098 | −118.895 | −5.203 | yes |
| W 69 | −1.75 | −106.486 | −100.663 | −5.823 | yes |
| Al 55 | −1.58 | −82.807 | −76.830 | −5.978 | yes |
| O 19 | −1.40 | −125.239 | −119.303 | −5.936 | yes |
| O 20 | −1.39 | −124.783 | −119.009 | −5.774 | yes |
| O 21 | −1.24 | −124.860 | −118.962 | −5.898 | yes |
| O 22 | −1.08 | −125.033 | −118.891 | −6.142 | yes |
| W 70 | −1.03 | −106.947 | −100.249 | −6.698 | yes |
| Zn 62 | −0.83 | −73.888 | −67.387 | −6.501 | yes |
| O 23 | −0.51 | −125.045 | −118.718 | −6.327 | yes |
| O 24 | −0.38 | −125.389 | −118.733 | −6.655 | yes |
| O 25 | −0.28 | −124.895 | −118.619 | −6.276 | yes |
| O 26 | −0.20 | −126.782 | −119.180 | −7.602 | yes |
| Al 56 | −0.04 | −83.548 | −76.967 | −6.581 | yes |
| O 27 | 0.20 | −126.492 | −118.716 | −7.776 | yes |
| O 28 | 0.22 | −125.501 | −118.384 | −7.117 | yes |
| O 29 | 0.33 | −126.896 | −119.202 | −7.694 | yes |
| O 30 | 0.53 | −126.979 | −118.905 | −8.074 | yes |
| Al 57 | 0.59 | −84.525 | −77.188 | −7.337 | yes |
| W 71 | 1.10 | −108.560 | −100.689 | −7.871 | yes |
| O 31 | 1.14 | −125.962 | −118.603 | −7.359 | yes |
| O 32 | 1.24 | −126.630 | −119.162 | −7.467 | yes |
| O 33 | 1.27 | −127.510 | −119.332 | −8.178 | yes |
| O 34 | 1.33 | −126.801 | −118.728 | −8.073 | yes |
| Al 58 | 1.53 | −84.278 | −76.813 | −7.465 | yes |
| W 72 | 1.64 | −107.876 | −100.514 | −7.362 | yes |
| O 35 | 1.77 | −126.224 | −119.230 | −6.994 | yes |
| O 36 | 1.96 | −126.772 | −118.443 | −8.329 | yes |
| W 73 | 1.99 | −108.811 | −100.691 | −8.119 | yes |
| O 37 | 2.08 | −126.925 | −118.872 | −8.052 | yes |
| Zn 63 | 2.08 | −75.635 | −67.633 | −8.001 |  |
| O 38 | 2.58 | −126.433 | −118.723 | −7.711 |  |
| O 40 | 2.78 | −126.111 | −118.915 | −7.196 |  |
| O 39 | 2.88 | −127.273 | −119.034 | −8.239 |  |
| O 41 | 2.94 | −126.782 | −118.783 | −8.000 |  |
| O 42 | 3.43 | −126.016 | −118.523 | −7.493 |  |
| O 43 | 3.43 | −126.339 | −118.615 | −7.724 |  |
| W 74 | 3.45 | −108.156 | −100.673 | −7.483 |  |
| O 44 | 3.76 | −127.343 | −118.895 | −8.448 |  |
| Al 59 | 3.79 | −85.163 | −76.830 | −8.333 |  |
| W 75 | 3.84 | −108.692 | −100.663 | −8.029 |  |
| O 48 | 4.14 | −126.536 | −118.891 | −7.645 |  |
| O 46 | 4.24 | −126.436 | −119.009 | −7.427 |  |
| O 47 | 4.28 | −126.937 | −118.962 | −7.975 |  |
| Al 60 | 4.50 | −85.093 | −76.967 | −8.126 |  |
| O 45 | 4.50 | −127.710 | −119.303 | −8.407 |  |
| W 76 | 4.52 | −108.176 | −100.249 | −7.927 |  |
| Zn 64 | 4.72 | −75.415 | −67.387 | −8.028 |  |
| O 49 | 4.98 | −126.382 | −118.718 | −7.664 |  |
| O 51 | 5.18 | −126.617 | −118.619 | −7.998 |  |
| O 50 | 5.35 | −126.697 | −118.733 | −7.964 |  |
| O 52 | 5.73 | −126.642 | −118.716 | −7.925 |  |

The 34 inner atoms' mean shift is −6.875 eV, with a scatter of 0.435 about a slope that, if it went on, would drop 3.40 eV from the middle to a side.

No band edges are taken from this face, since its two sides differ, and its middle holds a field of about 0.6 V/Å, in a slab 11 Å thick. Its own highest filled level lies 8.08 and 5.21 eV under the vacuum below and above.

## The (101) face

The slab has 76 atoms in 2 repeats of the crystal, and as cut is 12.8 Å thick. No thicker one was run in DFT.

This is VASP's electrostatic energy of an electron, averaged over planes, on the slab's own zero. Each pair is a height above the slab's middle in Å and the energy in eV.

```
−13.29 5.131; −12.79 5.132; −12.29 5.132; −11.79 5.132; −11.29 5.132; −10.79 5.133; −10.29 5.132; −9.79 5.132; −9.29 5.130; −8.79 5.128; −8.29 5.124; −7.79 5.109; −7.29 5.035; −6.79 4.574; −6.29 2.324; −5.79 −2.392; −5.29 −7.303; −4.79 −7.790; −4.29 −7.204; −3.79 −4.233; −3.29 −3.880; −2.79 −5.738; −2.29 −6.456; −1.79 −7.487; −1.29 −4.857; −0.79 −4.901; −0.29 −7.541; 0.21 −10.421; 0.71 −10.883; 1.21 −9.861; 1.71 −5.370; 2.21 −4.463; 2.71 −5.740; 3.21 −7.484; 3.71 −7.749; 4.21 −5.292; 4.71 −2.895; 5.21 −1.002; 5.71 1.568; 6.21 3.107; 6.71 2.898; 7.21 3.419; 7.71 4.164; 8.21 4.256; 8.71 4.267; 9.21 4.267; 9.71 4.266; 10.21 4.265; 10.71 4.264; 11.21 4.263; 11.71 4.263; 12.21 4.262; 12.71 4.262; 13.21 4.261
```

The vacuum level, read 1.5 Å from the cell's edge, is 5.132 eV below the slab and 4.262 above it. It changes by 0.001 eV over the next 0.7 Å inward.

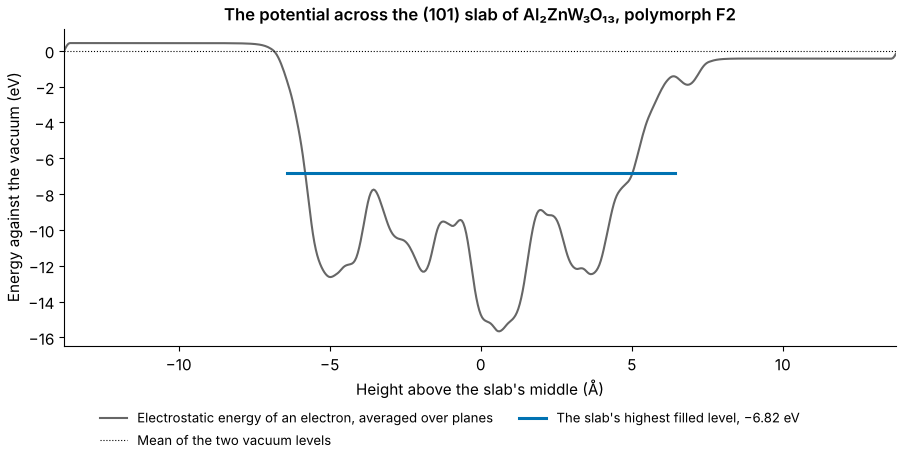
The potential across the (101) slab in r²SCAN+rVV10, with the slab's own highest filled level. The step at the cell's edge is the dipole correction.

VASP printed the potential at each atom's core, and the levels at the k-points of the slab's highest filled one and its lowest empty one:

```
 average (electrostatic) potential at core
       1-125.6370       2-123.8679       3-124.6737       4-125.7313       5-126.0898
       6-123.7261       7-125.6958       8-124.3301       9-124.2328      10-125.2338
      11-125.6711      12-126.1138      13-125.3775      14-126.5007      15-125.0521
      16-126.0403      17-125.6168      18-126.0912      19-125.9106      20-125.6352
      21-126.0071      22-126.3976      23-125.8916      24-125.6921      25-125.5499
      26-125.7075      27-125.8415      28-125.4962      29-126.1691      30-126.4596
      31-125.9039      32-126.2650      33-125.2375      34-126.0939      35-125.9061
      36-125.3221      37-126.3511      38-127.4995      39-126.0033      40-125.9239
      41-126.7407      42-127.7978      43-126.4677      44-127.1210      45-126.0038
      46-127.0893      47-125.6363      48-128.3601      49-127.2041      50-125.3892
      51-123.8489      52-126.9462      53 -82.6567      54 -83.0635      55 -84.1218
      56 -83.8389      57 -84.3137      58 -84.4925      59 -84.8471      60 -83.8110
      61 -73.9988      62 -74.3410      63 -74.6924      64 -74.3280      65-107.2916
      66-106.3097      67-107.1441      68-107.4657      69-107.6121      70-107.0680
      71-107.8153      72-107.8647      73-108.0421      74-107.1855      75-108.4933
      76-108.2249

 k-point     4 :       0.3333    0.5000    0.0000
  band No.  band energies     occupation 
    274      -2.8087      2.00000
    275      -2.5613      2.00000
    276      -2.1258      2.00000
    277      -0.5382      0.00000
    278      -0.4247      0.00000
    279       0.0032      0.00000

 k-point     3 :       0.0000    0.5000    0.0000
  band No.  band energies     occupation 
    274      -2.7822      2.00000
    275      -2.5786      2.00000
    276      -2.1311      2.00000
    277      -0.5650      0.00000
    278      -0.4256      0.00000
    279      -0.0074      0.00000
```

The potential at each atom's core, in eV, is compared with that at the same site of the crystal. The atoms marked as inner give the shift between the two zeros, and the others show how far the face's influence reaches.

| Atom | Height (Å) | In the slab | In the crystal | Shift | Inner |
| --- | --- | --- | --- | --- | --- |
| O 1 | −6.25 | −125.637 | −119.303 | −6.334 |  |
| O 3 | −5.73 | −124.674 | −118.723 | −5.951 |  |
| O 4 | −5.67 | −125.731 | −118.962 | −6.769 |  |
| Zn 61 | −5.53 | −73.999 | −67.633 | −6.365 |  |
| O 7 | −5.41 | −125.696 | −118.872 | −6.823 |  |
| O 6 | −5.37 | −123.726 | −118.523 | −5.203 |  |
| O 2 | −5.32 | −123.868 | −118.384 | −5.484 |  |
| Al 53 | −5.19 | −82.657 | −76.830 | −5.827 |  |
| W 65 | −4.93 | −107.292 | −100.663 | −6.629 |  |
| O 5 | −4.83 | −126.090 | −119.180 | −6.909 |  |
| O 8 | −4.82 | −124.330 | −118.603 | −5.727 |  |
| W 66 | −4.57 | −106.310 | −100.514 | −5.795 |  |
| Al 54 | −4.45 | −83.064 | −76.813 | −6.251 |  |
| O 9 | −4.14 | −124.233 | −118.615 | −5.618 |  |
| O 10 | −4.03 | −125.234 | −118.783 | −6.451 |  |
| O 11 | −3.99 | −125.671 | −118.619 | −7.052 |  |
| W 67 | −3.95 | −107.144 | −100.689 | −6.455 |  |
| O 12 | −3.39 | −126.114 | −119.009 | −7.104 |  |
| O 13 | −3.19 | −125.377 | −119.034 | −6.343 |  |
| O 14 | −3.13 | −126.501 | −118.905 | −7.596 |  |
| O 15 | −2.90 | −125.052 | −119.162 | −5.890 |  |
| Zn 62 | −2.79 | −74.341 | −67.387 | −6.954 |  |
| O 17 | −2.77 | −125.617 | −119.202 | −6.415 |  |
| O 16 | −2.69 | −126.040 | −119.230 | −6.810 |  |
| W 68 | −2.24 | −107.466 | −100.691 | −6.774 | yes |
| Al 55 | −2.10 | −84.122 | −76.967 | −7.155 | yes |
| O 18 | −2.04 | −126.091 | −118.891 | −7.200 | yes |
| W 69 | −1.96 | −107.612 | −100.673 | −6.939 | yes |
| O 19 | −1.90 | −125.911 | −119.332 | −6.579 | yes |
| O 20 | −1.61 | −125.635 | −118.733 | −6.902 | yes |
| O 21 | −1.57 | −126.007 | −118.895 | −7.112 | yes |
| Al 56 | −1.31 | −83.839 | −77.188 | −6.651 | yes |
| O 22 | −0.96 | −126.398 | −119.303 | −7.095 | yes |
| O 23 | −0.96 | −125.892 | −118.915 | −6.977 | yes |
| O 24 | −0.92 | −125.692 | −118.718 | −6.974 | yes |
| O 25 | −0.84 | −125.550 | −118.728 | −6.822 | yes |
| O 26 | −0.23 | −125.707 | −118.384 | −7.324 | yes |
| O 27 | −0.18 | −125.841 | −118.723 | −7.119 | yes |
| O 28 | −0.17 | −125.496 | −118.443 | −7.053 | yes |
| W 70 | −0.16 | −107.068 | −100.249 | −6.819 | yes |
| O 29 | −0.07 | −126.169 | −118.962 | −7.207 | yes |
| Al 57 | 0.27 | −84.314 | −76.830 | −7.484 | yes |
| Zn 63 | 0.29 | −74.692 | −67.633 | −7.059 | yes |
| O 30 | 0.31 | −126.460 | −119.180 | −7.279 | yes |
| W 71 | 0.40 | −107.815 | −100.663 | −7.152 | yes |
| O 31 | 0.52 | −125.904 | −118.523 | −7.381 | yes |
| O 32 | 0.76 | −126.265 | −118.872 | −7.393 | yes |
| Al 58 | 0.94 | −84.493 | −76.813 | −7.680 | yes |
| O 33 | 0.96 | −125.237 | −118.716 | −6.521 | yes |
| W 72 | 0.96 | −107.865 | −100.514 | −7.350 | yes |
| O 34 | 1.26 | −126.094 | −118.603 | −7.491 | yes |
| O 35 | 1.35 | −125.906 | −118.615 | −7.291 | yes |
| O 36 | 1.47 | −125.322 | −118.783 | −6.539 | yes |
| O 37 | 1.48 | −126.351 | −118.619 | −7.732 | yes |
| W 73 | 1.49 | −108.042 | −100.689 | −7.353 | yes |
| O 38 | 2.07 | −127.499 | −119.009 | −8.490 | yes |
| O 39 | 2.13 | −126.003 | −119.034 | −6.969 | yes |
| O 40 | 2.25 | −125.924 | −118.905 | −7.019 | yes |
| O 41 | 2.49 | −126.741 | −119.162 | −7.578 | yes |
| Zn 64 | 2.86 | −74.328 | −67.387 | −6.941 |  |
| O 42 | 2.89 | −127.798 | −119.230 | −8.568 |  |
| O 43 | 2.90 | −126.468 | −119.202 | −7.266 |  |
| Al 59 | 3.22 | −84.847 | −76.967 | −7.880 |  |
| W 75 | 3.37 | −108.493 | −100.673 | −7.821 |  |
| W 74 | 3.38 | −107.186 | −100.691 | −6.494 |  |
| O 44 | 3.62 | −127.121 | −118.891 | −8.230 |  |
| O 47 | 3.89 | −125.636 | −118.895 | −6.741 |  |
| O 45 | 3.91 | −126.004 | −119.332 | −6.672 |  |
| Al 60 | 4.05 | −83.811 | −77.188 | −6.623 |  |
| O 51 | 4.24 | −123.849 | −118.443 | −5.406 |  |
| O 46 | 4.26 | −127.089 | −118.733 | −8.356 |  |
| O 50 | 4.66 | −125.389 | −118.728 | −6.661 |  |
| O 48 | 4.88 | −128.360 | −118.915 | −9.445 |  |
| O 49 | 5.01 | −127.204 | −118.718 | −8.486 |  |
| W 76 | 5.26 | −108.225 | −100.249 | −7.976 |  |
| O 52 | 6.90 | −126.946 | −118.716 | −8.230 |  |

The 35 inner atoms' mean shift is −7.156 eV, with a scatter of 0.334 about a slope that, if it went on, would drop 0.84 eV from the middle to a side.

No band edges are taken from this face, since its two sides differ, and its middle holds a field of about 0.1 V/Å, in a slab 13 Å thick. Its own highest filled level lies 7.26 and 6.39 eV under the vacuum below and above.

## The (110) face

The slab has 76 atoms in 2 repeats of the crystal, and as cut is 12.4 Å thick. No thicker one was run in DFT.

This is VASP's electrostatic energy of an electron, averaged over planes, on the slab's own zero. Each pair is a height above the slab's middle in Å and the energy in eV.

```
−13.05 5.488; −12.55 5.488; −12.05 5.488; −11.55 5.489; −11.05 5.490; −10.55 5.490; −10.05 5.492; −9.55 5.493; −9.05 5.494; −8.55 5.495; −8.05 5.492; −7.55 5.469; −7.05 5.317; −6.55 4.279; −6.05 −0.391; −5.55 −6.221; −5.05 −8.457; −4.55 −7.073; −4.05 −5.543; −3.55 −2.910; −3.05 −3.269; −2.55 −4.690; −2.05 −6.907; −1.55 −8.909; −1.05 −7.359; −0.55 −3.907; −0.05 −6.104; 0.45 −6.060; 0.95 −9.487; 1.45 −9.677; 1.95 −6.930; 2.45 −5.915; 2.95 −3.225; 3.45 −6.658; 3.95 −6.784; 4.45 −8.064; 4.95 −10.195; 5.45 −5.018; 5.95 −1.496; 6.45 −0.020; 6.95 4.397; 7.45 5.247; 7.95 5.384; 8.45 5.407; 8.95 5.411; 9.45 5.412; 9.95 5.412; 10.45 5.412; 10.95 5.412; 11.45 5.412; 11.95 5.412; 12.45 5.412; 12.95 5.412
```

The vacuum level, read 1.5 Å from the cell's edge, is 5.488 eV below the slab and 5.412 above it. It changes by 0.001 eV over the next 0.7 Å inward.

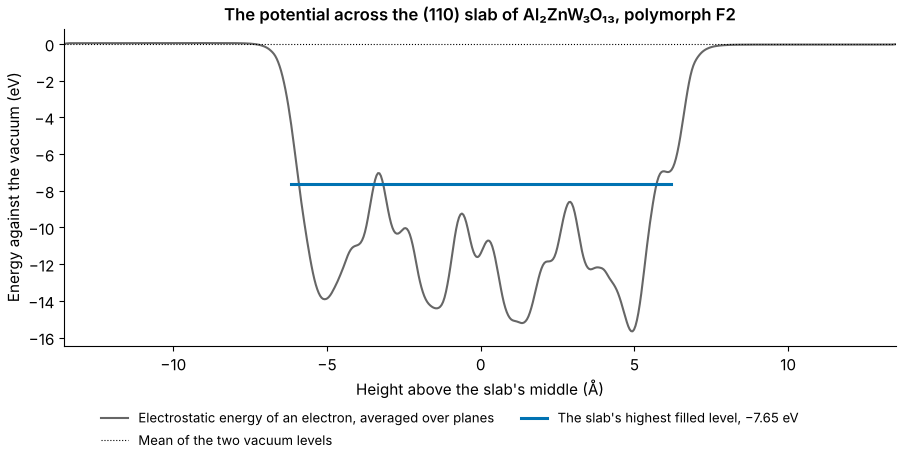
The potential across the (110) slab in r²SCAN+rVV10, with the slab's own highest filled level.

VASP printed the potential at each atom's core, and the levels at the k-points of the slab's highest filled one and its lowest empty one:

```
 average (electrostatic) potential at core
       1-124.8271       2-124.1015       3-125.2968       4-124.6016       5-124.1800
       6-124.1408       7-125.4581       8-125.1634       9-124.9715      10-125.7836
      11-124.8500      12-124.5017      13-124.2523      14-124.5925      15-124.8728
      16-124.5790      17-125.2050      18-124.7665      19-125.0146      20-124.5259
      21-124.9733      22-124.8959      23-124.9237      24-125.0708      25-125.8355
      26-125.4816      27-125.5000      28-125.4734      29-125.4310      30-125.2396
      31-125.8956      32-125.8341      33-125.7296      34-126.0799      35-125.7680
      36-125.1325      37-125.7371      38-125.3148      39-125.5982      40-125.5554
      41-125.5396      42-125.6080      43-125.9789      44-124.8870      45-125.7080
      46-125.9689      47-125.8517      48-125.0374      49-125.4938      50-124.9911
      51-123.0000      52-125.3111      53 -83.4639      54 -83.2187      55 -83.1622
      56 -83.3790      57 -83.4864      58 -83.6667      59 -82.8559      60 -82.9985
      61 -73.3585      62 -74.0905      63 -74.6507      64 -74.8140      65-106.6568
      66-105.5686      67-106.8088      68-106.6729      69-106.5269      70-106.6854
      71-107.3892      72-107.3538      73-107.4535      74-107.3488      75-107.1486
      76-106.5787

 k-point     3 :       0.0000    0.5000    0.0000
  band No.  band energies     occupation 
    274      -2.4634      2.00000
    275      -2.3623      2.00000
    276      -2.2026      2.00000
    277       0.6521      0.00000
    278       0.6717      0.00000
    279       0.7924      0.00000

 k-point     4 :       0.3333    0.5000    0.0000
  band No.  band energies     occupation 
    274      -2.4592      2.00000
    275      -2.3673      2.00000
    276      -2.2191      2.00000
    277       0.5789      0.00000
    278       0.6907      0.00000
    279       0.7226      0.00000
```

The potential at each atom's core, in eV, is compared with that at the same site of the crystal. The atoms marked as inner give the shift between the two zeros, and the others show how far the face's influence reaches.

| Atom | Height (Å) | In the slab | In the crystal | Shift | Inner |
| --- | --- | --- | --- | --- | --- |
| O 1 | −6.09 | −124.827 | −118.891 | −5.936 |  |
| O 3 | −5.85 | −125.297 | −118.723 | −6.574 |  |
| O 7 | −5.71 | −125.458 | −119.009 | −6.449 |  |
| O 2 | −5.60 | −124.102 | −118.872 | −5.229 |  |
| O 4 | −5.36 | −124.602 | −118.384 | −6.218 |  |
| W 65 | −5.29 | −106.657 | −100.673 | −5.984 |  |
| Al 53 | −5.21 | −83.464 | −76.830 | −6.634 |  |
| O 5 | −5.19 | −124.180 | −119.180 | −5.000 |  |
| O 6 | −5.10 | −124.141 | −119.202 | −4.939 |  |
| Al 54 | −4.67 | −83.219 | −77.188 | −6.031 |  |
| W 66 | −4.53 | −105.569 | −100.689 | −4.880 |  |
| O 8 | −4.49 | −125.163 | −119.162 | −6.001 |  |
| W 67 | −4.27 | −106.809 | −100.514 | −6.294 |  |
| O 9 | −3.90 | −124.972 | −118.962 | −6.009 |  |
| O 11 | −3.76 | −124.850 | −118.915 | −5.935 |  |
| O 10 | −3.75 | −125.784 | −118.718 | −7.066 |  |
| O 12 | −3.67 | −124.502 | −118.443 | −6.059 |  |
| O 13 | −3.06 | −124.252 | −118.615 | −5.637 |  |
| O 14 | −2.97 | −124.593 | −119.034 | −5.558 |  |
| O 15 | −2.79 | −124.873 | −118.603 | −6.270 |  |
| O 16 | −2.75 | −124.579 | −118.905 | −5.674 |  |
| W 68 | −2.53 | −106.673 | −100.663 | −6.010 |  |
| W 69 | −2.15 | −106.527 | −100.249 | −6.278 | yes |
| O 17 | −1.92 | −125.205 | −119.303 | −5.902 | yes |
| O 18 | −1.86 | −124.766 | −118.728 | −6.039 | yes |
| Zn 61 | −1.81 | −73.359 | −67.387 | −5.972 | yes |
| O 19 | −1.70 | −125.015 | −118.733 | −6.281 | yes |
| O 20 | −1.32 | −124.526 | −118.619 | −5.907 | yes |
| W 70 | −1.30 | −106.685 | −100.691 | −5.994 | yes |
| Al 55 | −1.27 | −83.162 | −76.813 | −6.349 | yes |
| O 21 | −1.23 | −124.973 | −118.716 | −6.257 | yes |
| O 22 | −1.10 | −124.896 | −118.783 | −6.113 | yes |
| O 23 | −1.01 | −124.924 | −118.523 | −6.401 | yes |
| O 24 | −0.30 | −125.071 | −118.895 | −6.175 | yes |
| Al 56 | −0.25 | −83.379 | −76.967 | −6.412 | yes |
| O 25 | −0.19 | −125.835 | −119.230 | −6.605 | yes |
| Zn 62 | −0.14 | −74.091 | −67.633 | −6.457 | yes |
| O 26 | −0.04 | −125.482 | −119.332 | −6.150 | yes |
| O 27 | 0.04 | −125.500 | −118.891 | −6.609 | yes |
| O 28 | 0.60 | −125.473 | −118.872 | −6.601 | yes |
| O 29 | 0.67 | −125.431 | −118.723 | −6.708 | yes |
| Al 57 | 0.74 | −83.486 | −76.830 | −6.657 | yes |
| O 30 | 0.84 | −125.240 | −118.384 | −6.856 | yes |
| O 31 | 0.96 | −125.896 | −119.180 | −6.715 | yes |
| W 71 | 1.03 | −107.389 | −100.673 | −6.716 | yes |
| O 32 | 1.25 | −125.834 | −119.202 | −6.632 | yes |
| Al 58 | 1.40 | −83.667 | −77.188 | −6.479 | yes |
| O 33 | 1.49 | −125.730 | −119.009 | −6.720 | yes |
| O 34 | 1.70 | −126.080 | −119.162 | −6.917 | yes |
| W 72 | 1.80 | −107.354 | −100.689 | −6.665 | yes |
| W 73 | 2.02 | −107.454 | −100.514 | −6.939 | yes |
| O 35 | 2.25 | −125.768 | −118.962 | −6.806 |  |
| O 36 | 2.46 | −125.132 | −118.718 | −6.415 |  |
| O 37 | 2.53 | −125.737 | −118.915 | −6.822 |  |
| O 38 | 2.58 | −125.315 | −118.443 | −6.872 |  |
| O 40 | 3.18 | −125.555 | −119.034 | −6.521 |  |
| O 39 | 3.18 | −125.598 | −118.615 | −6.983 |  |
| O 41 | 3.47 | −125.540 | −118.603 | −6.937 |  |
| O 42 | 3.54 | −125.608 | −118.905 | −6.703 |  |
| W 74 | 3.71 | −107.349 | −100.663 | −6.686 |  |
| Zn 63 | 3.80 | −74.651 | −67.387 | −7.264 |  |
| W 75 | 4.12 | −107.149 | −100.249 | −6.899 |  |
| O 43 | 4.27 | −125.979 | −119.303 | −6.676 |  |
| Zn 64 | 4.46 | −74.814 | −67.633 | −7.181 |  |
| O 45 | 4.56 | −125.708 | −118.733 | −6.975 |  |
| O 44 | 4.86 | −124.887 | −118.728 | −6.159 |  |
| O 46 | 4.87 | −125.969 | −118.619 | −7.350 |  |
| O 47 | 4.99 | −125.852 | −118.716 | −7.135 |  |
| O 48 | 5.10 | −125.037 | −118.783 | −6.255 |  |
| Al 59 | 5.12 | −82.856 | −76.813 | −6.043 |  |
| O 49 | 5.23 | −125.494 | −118.523 | −6.971 |  |
| W 76 | 5.28 | −106.579 | −100.691 | −5.887 |  |
| Al 60 | 5.79 | −82.999 | −76.967 | −6.032 |  |
| O 50 | 6.27 | −124.991 | −118.895 | −6.096 |  |
| O 51 | 6.31 | −123.000 | −119.230 | −3.770 |  |
| O 52 | 6.38 | −125.311 | −119.332 | −5.979 |  |

The 29 inner atoms' mean shift is −6.431 eV, with a scatter of 0.156 about a slope that, if it went on, would drop 1.27 eV from the middle to a side.

No band edges are taken from this face, since its two sides differ, and its middle holds a field of about 0.2 V/Å, in a slab 12 Å thick. Its own highest filled level lies 7.69 and 7.62 eV under the vacuum below and above.

## Limits

The faces are clean and in vacuum. Water, adsorbates or another termination add dipoles, which would move these levels. Spin–orbit coupling is left out, and would move an edge that lies on a heavy element. (011) gives no band edges, since its two sides differ, and its middle holds a field of about 0.6 V/Å, in a slab 11 Å thick. (101) gives no band edges, since its two sides differ, and its middle holds a field of about 0.1 V/Å, in a slab 13 Å thick. (110) gives no band edges, since its two sides differ, and its middle holds a field of about 0.2 V/Å, in a slab 12 Å thick.
